# The electronic structure of KEr3Te3Br18Cl4, state by state (part 1 of 2)

The nominal charges in KEr3Te3Br18Cl4 are K +1, Er +3, Te +4, Br -1 and Cl -1. A search with a learned interatomic potential found its low states, of which a few were chosen to stand for the rest. The states were relaxed in DFT (VASP 6.6.1, r²SCAN+rVV10, PAW, a cutoff of 600 eV, no spin-orbit coupling and no U), keeping their symmetry. They were picked by the potential's energies, as the lowest states of the close polymorphs and of some unlike ones, with samples of the orderings, so some low states are left out. The relaxations used a coarser k-mesh than the final energies and bands. The 4f electrons of Er were held in the core. A structure is given by its space group, its conventional cell in Å and degrees, and one atom of each site, with its Wyckoff position and fractional coordinates. Wave vectors and meshes refer to the primitive cell that was calculated, which isn't always the one printed. An atom's neighbours are those within 1.2 times the distance of its nearest, with each distance scaled by the two atoms' covalent radii, and any within the sum of those radii.

F1-1, one ordering of polymorph F1, has 58 atoms in the cell that was calculated.
Its relaxation, from the learned potential's structure, with the volume in Å³/atom, the pressure in GPa, the largest force in eV/Å and the energy in meV/atom above the last step's:
33.665 +0.02 0.031 +0.04
34.333 -0.17 0.033 +0.42
33.650 +0.02 0.032 0.00
Relaxed:
P1; a 6.824, b 16.909, c 17.570, α 87.8, β 79.4, γ 78.4
K 0.256 0.518 0.142
K 0.021 0.986 0.641
Er 0.011 0.163 0.166
Er 0.421 0.341 0.666
Er 0.903 0.608 0.434
Er 0.758 0.897 0.934
Er 0.178 0.990 0.005
Er 0.415 0.515 0.505
Te 0.420 0.253 0.266
Te 0.919 0.251 0.766
Te 0.512 0.720 0.242
Te 0.479 0.785 0.742
Te 0.626 0.946 0.488
Te 0.820 0.559 0.988
Br 0.138 0.110 0.772
Br 0.808 0.782 0.187
Br 0.837 0.723 0.687
Br 0.501 0.394 0.272
Br 0.025 0.881 0.796
Br 0.329 0.097 0.238
Br 0.673 0.408 0.738
Br 0.153 0.624 0.296
Br 0.943 0.011 0.154
Br 0.200 0.494 0.654
Br 0.346 0.780 0.617
Br 0.376 0.724 0.117
Br 0.711 0.248 0.900
Br 0.210 0.257 0.400
Br 0.740 0.954 0.343
Br 0.264 0.034 0.473
Br 0.542 0.472 0.973
Br 0.943 0.550 0.844
Br 0.734 0.558 0.168
Br 0.538 0.947 0.668
Br 0.766 0.180 0.316
Br 0.195 0.323 0.816
Br 0.720 0.077 0.515
Br 0.043 0.427 0.015
Br 0.099 0.643 0.003
Br 0.989 0.862 0.503
Br 0.635 0.745 0.409
Br 0.628 0.760 0.909
Br 0.675 0.239 0.109
Br 0.160 0.266 0.610
Br 0.656 0.188 0.692
Br 0.093 0.317 0.193
Br 0.366 0.656 0.787
Br 0.269 0.849 0.287
Br 0.232 0.149 0.018
Br 0.627 0.356 0.519
Cl 0.137 0.465 0.449
Cl 0.850 0.040 0.949
Cl 0.497 0.926 0.065
Cl 0.443 0.976 0.877
Cl 0.666 0.529 0.377
Cl 0.671 0.578 0.565
Cl 0.167 0.653 0.505
Cl 0.068 0.851 0.004
K has 9 Br at 3.19–3.83 Å; Er has 6 Br/Cl at 2.59–2.84 Å; Te has 3 to 6 Br at 2.49–2.96 Å (uncounted ones from 3.05).
By those neighbours, the K polyhedra share corners with one another and form chains; the Er polyhedra share edges with one another and form chains; no two Te share an anion. All the bonds between cations and anions together form sheets.

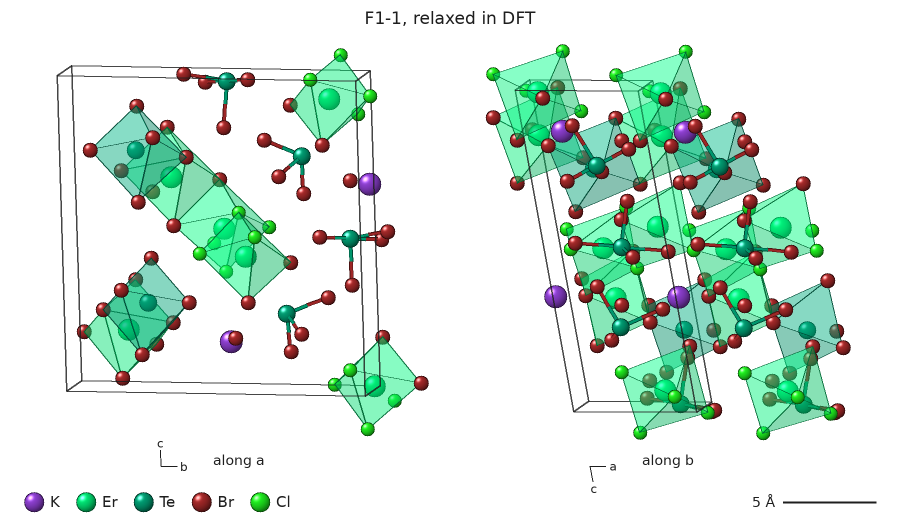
F1-1, relaxed in DFT, seen along a (left) and along b (right), with its conventional cell outlined. Polyhedra are drawn round Er and Te where four to nine neighbours enclose it, and the bonds of K are left out.

Volume 33.65 Å³/atom. Energy 0.0 meV/atom above DFT's lowest, where the learned potential had 0.0 above its own lowest of these.
On the final k-mesh, 4×2×2, the largest force is 0.033 eV/Å.
The gap is 2.27 eV, and the smallest direct one 2.33 eV.
The valence top lies at k = (0.250, 0.500, 0.500) in the calculated cell's axes, and is 93% Br p and 4% Te s. Its inverse masses along x, y and z are 0.78, 0.03 and 0.09 per electron mass.
The conduction bottom lies at k = (0.500, 0.500, 0.000) in the calculated cell's axes, and is 45% Te p, 42% Br p, 4% Br s, 3% Te s and 3% Br d. Its inverse masses along x, y and z are 0.62, 0.02 and 0.56 per electron mass.
The relaxation and the bands in r²SCAN+rVV10 took 117.3 CPU core-hours.
The density of states per eV and atom, smeared by 0.1 eV, against the energy in eV from the valence top. An orbital's share counts only what lies in the atoms' spheres. Energies with no states are left out. Columns: total, Cl p, Br p, Br d, Te p, Er d.
-5.0: 0.03 0.00 0.01 0.00 0.01 0.00
-4.8: 0.50 0.00 0.16 0.00 0.10 0.00
-4.6: 1.00 0.00 0.33 0.01 0.20 0.00
-4.4: 0.57 0.00 0.19 0.00 0.12 0.00
-4.2: 0.41 0.00 0.13 0.00 0.08 0.00
-4.0: 0.53 0.01 0.15 0.00 0.10 0.00
-3.8: 0.32 0.06 0.04 0.00 0.02 0.01
-3.6: 0.42 0.10 0.05 0.00 0.01 0.02
-3.4: 0.38 0.05 0.11 0.00 0.00 0.02
-3.2: 0.73 0.20 0.07 0.00 0.00 0.07
-3.0: 0.63 0.15 0.08 0.00 0.00 0.05
-2.8: 0.75 0.11 0.22 0.00 0.00 0.05
-2.6: 0.97 0.09 0.36 0.00 0.00 0.06
-2.4: 1.04 0.10 0.40 0.00 0.00 0.05
-2.2: 1.29 0.11 0.53 0.00 0.01 0.05
-2.0: 1.40 0.13 0.58 0.00 0.01 0.03
-1.8: 1.46 0.13 0.64 0.00 0.01 0.02
-1.6: 1.41 0.08 0.69 0.00 0.01 0.02
-1.4: 1.55 0.06 0.82 0.00 0.01 0.02
-1.2: 1.45 0.05 0.80 0.00 0.00 0.01
-1.0: 1.51 0.04 0.87 0.00 0.00 0.01
-0.8: 1.43 0.03 0.85 0.00 0.00 0.01
-0.6: 1.18 0.02 0.71 0.00 0.01 0.01
-0.4: 1.00 0.01 0.61 0.00 0.01 0.00
-0.2: 0.53 0.00 0.33 0.00 0.00 0.00
0.0: 0.25 0.00 0.15 0.00 0.00 0.00
0.2: 0.02 0.00 0.01 0.00 0.00 0.00
2.2: 0.12 0.00 0.03 0.00 0.04 0.00
2.4: 0.39 0.00 0.11 0.01 0.11 0.00
2.6: 0.39 0.00 0.12 0.01 0.11 0.00
2.8: 0.62 0.00 0.18 0.01 0.18 0.01
3.0: 0.66 0.00 0.20 0.01 0.19 0.01
3.2: 0.42 0.00 0.13 0.01 0.12 0.01
3.4: 0.14 0.00 0.05 0.00 0.04 0.00
3.6: 0.05 0.00 0.02 0.00 0.02 0.00
3.8: 0.23 0.00 0.07 0.01 0.07 0.01
4.0: 0.24 0.00 0.03 0.01 0.02 0.11
4.2: 0.28 0.01 0.02 0.01 0.00 0.17
4.4: 0.37 0.01 0.02 0.01 0.00 0.22
4.6: 0.50 0.01 0.03 0.01 0.00 0.31
4.8: 0.45 0.01 0.03 0.01 0.00 0.29
5.0: 0.34 0.01 0.01 0.01 0.00 0.22
5.2: 0.37 0.01 0.01 0.00 0.00 0.26
5.4: 0.44 0.01 0.01 0.01 0.00 0.31
5.6: 0.17 0.00 0.00 0.00 0.00 0.12
5.8: 0.03 0.00 0.00 0.00 0.00 0.00
6.0: 0.12 0.00 0.01 0.00 0.00 0.03
6.2: 0.27 0.00 0.02 0.01 0.00 0.11
6.4: 0.24 0.00 0.02 0.01 0.00 0.10
6.6: 0.34 0.00 0.02 0.01 0.00 0.13
6.8: 0.57 0.01 0.03 0.02 0.00 0.24
7.0: 0.71 0.02 0.03 0.02 0.00 0.30
7.2: 0.47 0.01 0.02 0.02 0.00 0.13
7.4: 0.46 0.01 0.02 0.02 0.00 0.05
7.6: 0.70 0.01 0.03 0.04 0.00 0.05
7.8: 0.85 0.01 0.04 0.06 0.00 0.05
8.0: 0.92 0.01 0.05 0.06 0.00 0.05

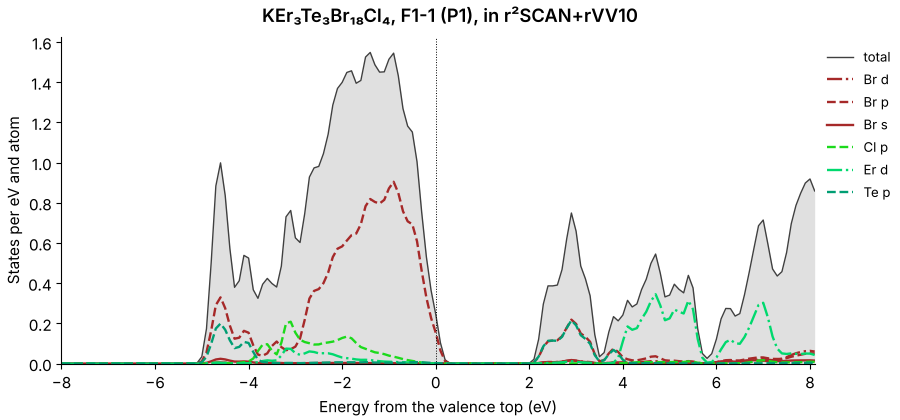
Density of states of F1-1, smeared by 0.1 eV. The gap on the k-mesh is 2.27 eV. The valence top has most weight on Br p, and the conduction bottom on Te p. No bands along a path were calculated for this cell of 58 atoms.

F1-117, an ordering of polymorph F1, has 58 atoms in the cell that was calculated.
Its relaxation, from the learned potential's structure, with the volume in Å³/atom, the pressure in GPa, the largest force in eV/Å and the energy in meV/atom above the last step's:
33.813 +0.03 0.017 +0.03
34.483 -0.17 0.020 +0.39
33.828 +0.02 0.009 0.00
Relaxed:
P1; a 6.845, b 17.045, c 17.491, α 87.7, β 78.8, γ 78.6
K 0.249 0.520 0.147
K 0.020 0.990 0.640
Er 0.998 0.167 0.167
Er 0.420 0.346 0.666
Er 0.916 0.604 0.430
Er 0.754 0.899 0.930
Er 0.170 0.995 0.005
Er 0.421 0.516 0.507
Te 0.406 0.255 0.267
Te 0.916 0.254 0.764
Te 0.513 0.711 0.246
Te 0.480 0.786 0.740
Te 0.628 0.946 0.488
Te 0.823 0.554 0.989
Br 0.494 0.928 0.075
Br 0.072 0.846 0.006
Br 0.140 0.115 0.768
Br 0.808 0.772 0.188
Br 0.837 0.724 0.685
Br 0.491 0.394 0.273
Br 0.025 0.883 0.792
Br 0.313 0.100 0.239
Br 0.671 0.410 0.740
Br 0.925 0.017 0.153
Br 0.355 0.782 0.614
Br 0.375 0.715 0.121
Br 0.708 0.247 0.899
Br 0.192 0.258 0.402
Br 0.747 0.952 0.342
Br 0.270 0.034 0.472
Br 0.549 0.467 0.979
Br 0.936 0.550 0.843
Br 0.737 0.552 0.170
Br 0.537 0.949 0.668
Br 0.749 0.181 0.317
Br 0.187 0.327 0.816
Br 0.725 0.077 0.513
Br 0.052 0.424 0.014
Br 0.105 0.637 0.002
Br 0.987 0.863 0.504
Br 0.649 0.740 0.405
Br 0.630 0.762 0.905
Br 0.666 0.242 0.110
Br 0.158 0.273 0.608
Br 0.655 0.193 0.690
Br 0.082 0.318 0.194
Br 0.359 0.659 0.786
Br 0.266 0.838 0.291
Br 0.224 0.152 0.018
Br 0.634 0.358 0.518
Cl 0.143 0.464 0.452
Cl 0.850 0.040 0.945
Cl 0.438 0.980 0.876
Cl 0.674 0.526 0.377
Cl 0.677 0.579 0.565
Cl 0.173 0.652 0.503
Cl 0.155 0.616 0.300
Cl 0.229 0.490 0.649
K has 7 or 9 Br/Cl at 3.09–3.84 Å (uncounted ones from 3.82); Er has 6 Br/Cl at 2.56–2.84 Å; Te has 3 to 6 Br at 2.48–2.96 Å.
By those neighbours, the K polyhedra share corners with one another and form chains; the Er polyhedra share edges with one another and form chains; no two Te share an anion. All the bonds between cations and anions together form isolated groups and sheets.

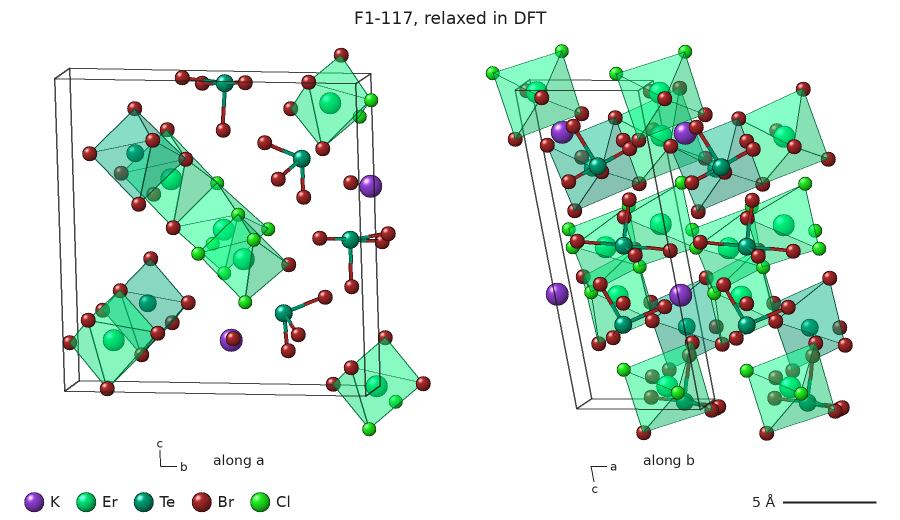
F1-117, relaxed in DFT, seen along a (left) and along b (right), with its conventional cell outlined. Polyhedra are drawn round Er and Te where four to nine neighbours enclose it, and the bonds of K are left out.

Volume 33.83 Å³/atom. Energy +1.6 meV/atom above DFT's lowest, where the learned potential had +1.2 above its own lowest of these.
On the final k-mesh, 4×2×2, the largest force is 0.031 eV/Å.
The gap is 2.26 eV, and the smallest direct one 2.32 eV.
The valence top lies at k = (0.250, 0.500, 0.500) in the calculated cell's axes, and is 93% Br p and 4% Te s. Its inverse masses along x, y and z are 0.83, 0.07 and 0.07 per electron mass.
The conduction bottom lies at k = (0.500, 0.500, 0.000) in the calculated cell's axes, and is 45% Te p, 43% Br p, 4% Br s, 3% Te s and 3% Br d. Its inverse masses along x, y and z are 0.57, 0.06 and 0.48 per electron mass.
The relaxation and the bands in r²SCAN+rVV10 took 114.62 CPU core-hours.
The bands nearest the valence top, in eV from it:
Γ: -0.39 -0.32 -0.27 -0.24 -0.19 -0.17 -0.07 -0.04 2.30 2.37 2.46 2.48 2.66 2.69 2.81 2.85
X: -0.39 -0.38 -0.28 -0.27 -0.20 -0.19 -0.06 -0.05 2.32 2.35 2.46 2.48 2.66 2.70 2.80 2.84
Y: -0.40 -0.29 -0.28 -0.24 -0.21 -0.16 -0.07 -0.05 2.30 2.37 2.44 2.50 2.66 2.69 2.81 2.85
Z: -0.47 -0.39 -0.39 -0.31 -0.23 -0.21 -0.19 -0.18 2.27 2.36 2.55 2.58 2.67 2.70 2.85 2.87
R: -0.40 -0.38 -0.35 -0.34 -0.23 -0.22 -0.20 -0.16 2.30 2.34 2.54 2.56 2.69 2.69 2.82 2.86
T: -0.46 -0.39 -0.38 -0.32 -0.23 -0.21 -0.20 -0.17 2.26 2.36 2.56 2.58 2.68 2.69 2.83 2.86
U: -0.41 -0.38 -0.35 -0.34 -0.23 -0.21 -0.20 -0.18 2.31 2.33 2.54 2.57 2.68 2.71 2.82 2.86
V: -0.39 -0.36 -0.28 -0.27 -0.19 -0.18 -0.07 -0.06 2.32 2.35 2.47 2.49 2.66 2.69 2.80 2.85
0.2 of the way from Γ to X: -0.39 -0.32 -0.27 -0.24 -0.19 -0.17 -0.07 -0.04 2.30 2.37 2.46 2.48 2.66 2.69 2.81 2.85
0.4 of the way from Γ to X: -0.39 -0.34 -0.28 -0.24 -0.20 -0.17 -0.07 -0.04 2.31 2.37 2.46 2.48 2.66 2.69 2.80 2.85
0.6 of the way from Γ to X: -0.39 -0.36 -0.28 -0.25 -0.20 -0.18 -0.07 -0.04 2.31 2.36 2.46 2.48 2.66 2.70 2.80 2.85
0.8 of the way from Γ to X: -0.39 -0.39 -0.28 -0.26 -0.20 -0.18 -0.06 -0.04 2.32 2.36 2.46 2.48 2.66 2.70 2.80 2.84
0.2 of the way from Y to Γ: -0.40 -0.30 -0.27 -0.24 -0.21 -0.16 -0.07 -0.05 2.30 2.37 2.44 2.50 2.66 2.69 2.81 2.85
0.4 of the way from Y to Γ: -0.40 -0.30 -0.27 -0.24 -0.21 -0.16 -0.07 -0.05 2.30 2.37 2.45 2.50 2.66 2.69 2.81 2.85
0.6 of the way from Y to Γ: -0.39 -0.31 -0.27 -0.24 -0.20 -0.16 -0.07 -0.05 2.30 2.37 2.45 2.49 2.66 2.69 2.81 2.85
0.8 of the way from Y to Γ: -0.39 -0.32 -0.27 -0.24 -0.19 -0.17 -0.07 -0.05 2.30 2.37 2.46 2.48 2.66 2.69 2.81 2.85
0.2 of the way from Γ to Z: -0.40 -0.33 -0.31 -0.29 -0.21 -0.19 -0.05 -0.01 2.31 2.37 2.46 2.48 2.66 2.69 2.81 2.85
0.4 of the way from Γ to Z: -0.42 -0.40 -0.35 -0.33 -0.25 -0.22 -0.03 0.01 2.32 2.37 2.47 2.50 2.67 2.70 2.80 2.84
0.6 of the way from Γ to Z: -0.43 -0.40 -0.38 -0.35 -0.28 -0.25 -0.05 -0.03 2.31 2.36 2.50 2.54 2.68 2.70 2.79 2.85
0.8 of the way from Γ to Z: -0.45 -0.39 -0.38 -0.35 -0.27 -0.26 -0.12 -0.10 2.28 2.36 2.54 2.57 2.68 2.70 2.81 2.87
0.2 of the way from R to Γ: -0.41 -0.38 -0.37 -0.34 -0.29 -0.24 -0.13 -0.10 2.30 2.36 2.53 2.55 2.68 2.70 2.81 2.85
0.4 of the way from R to Γ: -0.42 -0.40 -0.37 -0.34 -0.27 -0.24 -0.06 -0.03 2.31 2.37 2.50 2.53 2.67 2.70 2.80 2.83
0.6 of the way from R to Γ: -0.43 -0.38 -0.35 -0.32 -0.24 -0.21 -0.03 0.00 2.32 2.37 2.47 2.50 2.67 2.70 2.80 2.83
0.8 of the way from R to Γ: -0.40 -0.33 -0.31 -0.29 -0.20 -0.20 -0.05 -0.01 2.31 2.37 2.46 2.48 2.66 2.69 2.80 2.85
0.2 of the way from Γ to T: -0.40 -0.33 -0.31 -0.29 -0.20 -0.20 -0.05 -0.01 2.31 2.37 2.46 2.48 2.66 2.69 2.81 2.85
0.4 of the way from Γ to T: -0.42 -0.39 -0.35 -0.34 -0.24 -0.22 -0.03 0.01 2.32 2.37 2.47 2.50 2.67 2.70 2.80 2.84
0.6 of the way from Γ to T: -0.42 -0.40 -0.38 -0.36 -0.28 -0.25 -0.06 -0.02 2.31 2.37 2.51 2.54 2.68 2.70 2.79 2.85
0.8 of the way from Γ to T: -0.43 -0.40 -0.38 -0.35 -0.27 -0.25 -0.12 -0.10 2.28 2.37 2.54 2.57 2.68 2.70 2.81 2.86
0.2 of the way from U to Γ: -0.42 -0.39 -0.36 -0.34 -0.29 -0.24 -0.12 -0.10 2.30 2.35 2.53 2.56 2.67 2.71 2.82 2.84
0.4 of the way from U to Γ: -0.44 -0.39 -0.38 -0.33 -0.28 -0.24 -0.06 -0.03 2.31 2.37 2.50 2.54 2.67 2.70 2.80 2.83
0.6 of the way from U to Γ: -0.42 -0.39 -0.36 -0.31 -0.24 -0.21 -0.03 0.00 2.33 2.37 2.47 2.51 2.67 2.70 2.80 2.83
0.8 of the way from U to Γ: -0.40 -0.33 -0.31 -0.29 -0.20 -0.19 -0.05 -0.01 2.31 2.37 2.46 2.49 2.66 2.70 2.81 2.84
0.2 of the way from Γ to V: -0.39 -0.32 -0.27 -0.24 -0.20 -0.17 -0.07 -0.05 2.30 2.37 2.46 2.48 2.66 2.69 2.81 2.85
0.4 of the way from Γ to V: -0.40 -0.33 -0.28 -0.25 -0.20 -0.17 -0.07 -0.05 2.31 2.37 2.46 2.49 2.66 2.69 2.80 2.85
0.6 of the way from Γ to V: -0.40 -0.34 -0.28 -0.26 -0.20 -0.17 -0.07 -0.05 2.31 2.36 2.46 2.49 2.66 2.69 2.80 2.85
0.8 of the way from Γ to V: -0.39 -0.36 -0.28 -0.27 -0.20 -0.18 -0.07 -0.05 2.32 2.35 2.47 2.49 2.66 2.69 2.80 2.85
The density of states per eV and atom, smeared by 0.1 eV, against the energy in eV from the valence top. An orbital's share counts only what lies in the atoms' spheres. Energies with no states are left out. Columns: total, Cl p, K d, Br p, Br d, Te p, Er s, Er d.
-5.0: 0.02 0.00 0.00 0.01 0.00 0.00 0.00 0.00
-4.8: 0.47 0.00 0.00 0.15 0.00 0.09 0.00 0.00
-4.6: 1.02 0.01 0.00 0.34 0.01 0.20 0.00 0.00
-4.4: 0.60 0.00 0.00 0.20 0.00 0.12 0.00 0.00
-4.2: 0.41 0.00 0.00 0.13 0.00 0.08 0.00 0.00
-4.0: 0.52 0.01 0.00 0.15 0.00 0.10 0.00 0.00
-3.8: 0.24 0.04 0.00 0.04 0.00 0.02 0.02 0.00
-3.6: 0.42 0.09 0.00 0.06 0.00 0.00 0.05 0.01
-3.4: 0.42 0.07 0.00 0.10 0.00 0.00 0.04 0.02
-3.2: 0.51 0.13 0.00 0.06 0.00 0.00 0.01 0.05
-3.0: 0.70 0.17 0.00 0.09 0.00 0.00 0.00 0.06
-2.8: 0.78 0.12 0.00 0.22 0.00 0.00 0.00 0.05
-2.6: 1.00 0.09 0.00 0.38 0.00 0.00 0.00 0.06
-2.4: 1.10 0.10 0.00 0.43 0.00 0.00 0.00 0.06
-2.2: 1.24 0.11 0.00 0.51 0.00 0.01 0.00 0.05
-2.0: 1.41 0.12 0.00 0.59 0.00 0.01 0.00 0.04
-1.8: 1.43 0.12 0.00 0.63 0.00 0.01 0.00 0.03
-1.6: 1.50 0.11 0.00 0.71 0.00 0.01 0.00 0.02
-1.4: 1.50 0.08 0.00 0.77 0.00 0.01 0.00 0.02
-1.2: 1.49 0.06 0.00 0.81 0.00 0.00 0.00 0.01
-1.0: 1.57 0.05 0.00 0.89 0.00 0.00 0.00 0.01
-0.8: 1.45 0.03 0.00 0.85 0.00 0.00 0.00 0.01
-0.6: 1.19 0.02 0.00 0.71 0.00 0.01 0.00 0.01
-0.4: 0.99 0.01 0.00 0.60 0.00 0.01 0.00 0.00
-0.2: 0.55 0.00 0.00 0.34 0.00 0.01 0.00 0.00
0.0: 0.23 0.00 0.00 0.14 0.00 0.00 0.00 0.00
0.2: 0.02 0.00 0.00 0.01 0.00 0.00 0.00 0.00
2.2: 0.12 0.00 0.00 0.03 0.00 0.03 0.00 0.00
2.4: 0.38 0.00 0.00 0.11 0.01 0.11 0.00 0.00
2.6: 0.41 0.00 0.00 0.12 0.01 0.12 0.00 0.01
2.8: 0.62 0.00 0.00 0.18 0.01 0.18 0.00 0.01
3.0: 0.64 0.00 0.00 0.19 0.01 0.19 0.00 0.01
3.2: 0.43 0.00 0.00 0.13 0.01 0.13 0.00 0.01
3.4: 0.16 0.00 0.00 0.05 0.00 0.05 0.00 0.00
3.6: 0.05 0.00 0.00 0.02 0.00 0.02 0.00 0.00
3.8: 0.23 0.00 0.00 0.07 0.01 0.07 0.00 0.00
4.0: 0.18 0.00 0.00 0.03 0.00 0.02 0.00 0.07
4.2: 0.32 0.01 0.00 0.02 0.01 0.00 0.00 0.19
4.4: 0.35 0.01 0.00 0.02 0.01 0.00 0.00 0.21
4.6: 0.46 0.01 0.00 0.03 0.01 0.00 0.00 0.29
4.8: 0.48 0.01 0.00 0.03 0.01 0.00 0.00 0.31
5.0: 0.31 0.01 0.00 0.01 0.01 0.00 0.00 0.21
5.2: 0.39 0.01 0.00 0.01 0.01 0.00 0.00 0.27
5.4: 0.42 0.01 0.00 0.01 0.01 0.00 0.00 0.30
5.6: 0.24 0.01 0.00 0.01 0.00 0.00 0.00 0.17
5.8: 0.03 0.00 0.00 0.00 0.00 0.00 0.00 0.01
6.0: 0.09 0.00 0.00 0.00 0.00 0.00 0.00 0.02
6.2: 0.25 0.00 0.00 0.01 0.01 0.00 0.01 0.09
6.4: 0.27 0.00 0.00 0.02 0.01 0.00 0.00 0.12
6.6: 0.35 0.00 0.00 0.02 0.01 0.00 0.01 0.14
6.8: 0.58 0.01 0.00 0.03 0.02 0.00 0.01 0.24
7.0: 0.65 0.01 0.00 0.03 0.02 0.00 0.01 0.26
7.2: 0.49 0.01 0.01 0.02 0.02 0.00 0.01 0.15
7.4: 0.46 0.01 0.01 0.02 0.02 0.00 0.02 0.06
7.6: 0.70 0.01 0.02 0.03 0.04 0.00 0.02 0.05
7.8: 0.87 0.01 0.02 0.04 0.06 0.00 0.02 0.05
8.0: 0.96 0.01 0.02 0.05 0.07 0.00 0.03 0.05
8.2: 0.95 0.01 0.02 0.06 0.07 0.00 0.03 0.05
8.4: 1.00 0.01 0.02 0.06 0.07 0.00 0.02 0.04
8.6: 0.92 0.01 0.02 0.06 0.07 0.00 0.03 0.04
8.8: 0.87 0.01 0.03 0.06 0.06 0.01 0.03 0.03
9.0: 0.84 0.01 0.04 0.06 0.06 0.01 0.03 0.02
9.2: 0.88 0.01 0.04 0.06 0.07 0.01 0.02 0.02
9.4: 0.82 0.01 0.05 0.06 0.06 0.01 0.02 0.02
9.6: 0.80 0.01 0.05 0.05 0.06 0.00 0.02 0.02
9.8: 0.81 0.01 0.06 0.05 0.07 0.00 0.01 0.02
10.0: 0.76 0.01 0.05 0.05 0.07 0.00 0.01 0.02
10.2: 0.60 0.01 0.04 0.04 0.06 0.00 0.01 0.01
10.4: 0.27 0.00 0.02 0.02 0.03 0.00 0.00 0.01

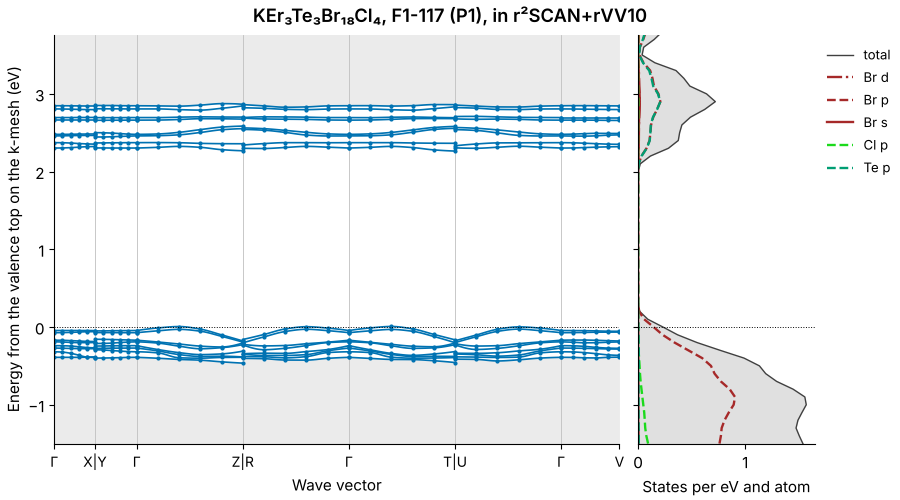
Bands and density of states of F1-117, in its cell of 58 atoms. The gap is 2.26 eV and indirect. The valence top lies at k = (0.25, 0.50, 0.50) in the calculated cell's axes with most weight on Br p, and the conduction bottom at k = (0.50, 0.50, 0.00) in the calculated cell's axes with most on Te p. Dots are calculated levels and lines join them in order of energy; only 16 bands round the valence top were kept, and any others lie in the grey areas.

F1-1341, an ordering of polymorph F1, has 58 atoms in the cell that was calculated.
Its relaxation, from the learned potential's structure, with the volume in Å³/atom, the pressure in GPa, the largest force in eV/Å and the energy in meV/atom above the last step's:
34.085 +0.02 0.025 +0.04
34.771 -0.18 0.026 +0.48
34.063 +0.01 0.009 0.00
Relaxed:
P1; a 6.876, b 17.012, c 17.556, α 88.3, β 79.2, γ 78.3
K 0.923 0.488 0.854
K 0.641 0.010 0.368
Er 0.354 0.840 0.829
Er 0.393 0.652 0.334
Er 0.946 0.393 0.564
Er 0.592 0.107 0.070
Er 0.190 0.011 0.991
Er 0.427 0.486 0.490
Te 0.946 0.749 0.734
Te 0.890 0.744 0.239
Te 0.482 0.285 0.758
Te 0.004 0.204 0.259
Te 0.062 0.058 0.519
Te 0.380 0.449 0.008
Br 0.850 0.953 0.045
Br 0.297 0.019 0.134
Br 0.821 0.423 0.421
Br 0.938 0.159 0.002
Br 0.980 0.884 0.237
Br 0.785 0.224 0.814
Br 0.246 0.269 0.311
Br 0.172 0.609 0.727
Br 0.705 0.108 0.212
Br 0.677 0.905 0.760
Br 0.778 0.588 0.259
Br 0.081 0.378 0.702
Br 0.127 0.993 0.841
Br 0.745 0.218 0.382
Br 0.234 0.283 0.884
Br 0.795 0.753 0.107
Br 0.865 0.744 0.600
Br 0.775 0.972 0.537
Br 0.009 0.538 0.021
Br 0.344 0.447 0.153
Br 0.471 0.449 0.828
Br 0.143 0.048 0.342
Br 0.266 0.821 0.681
Br 0.282 0.672 0.186
Br 0.312 0.927 0.495
Br 0.502 0.579 0.987
Br 0.756 0.367 0.994
Br 0.356 0.140 0.502
Br 0.790 0.257 0.590
Br 0.044 0.765 0.888
Br 0.004 0.723 0.394
Br 0.498 0.805 0.316
Br 0.615 0.687 0.806
Br 0.821 0.328 0.202
Br 0.413 0.155 0.716
Br 0.424 0.855 0.976
Cl 0.050 0.535 0.551
Cl 0.494 0.078 0.937
Cl 0.575 0.473 0.617
Cl 0.320 0.348 0.492
Cl 0.334 0.507 0.350
Cl 0.051 0.052 0.654
Cl 0.334 0.234 0.094
Cl 0.476 0.636 0.472
K has 8 or 9 Br at 3.18–3.78 Å; Er has 6 Br/Cl at 2.50–2.84 Å; Te has 3 to 6 Br/Cl at 2.36–2.95 Å.
By those neighbours, the K polyhedra share corners with one another and form chains; the Er polyhedra share edges with one another and form chains; no two Te share an anion. All the bonds between cations and anions together form sheets.

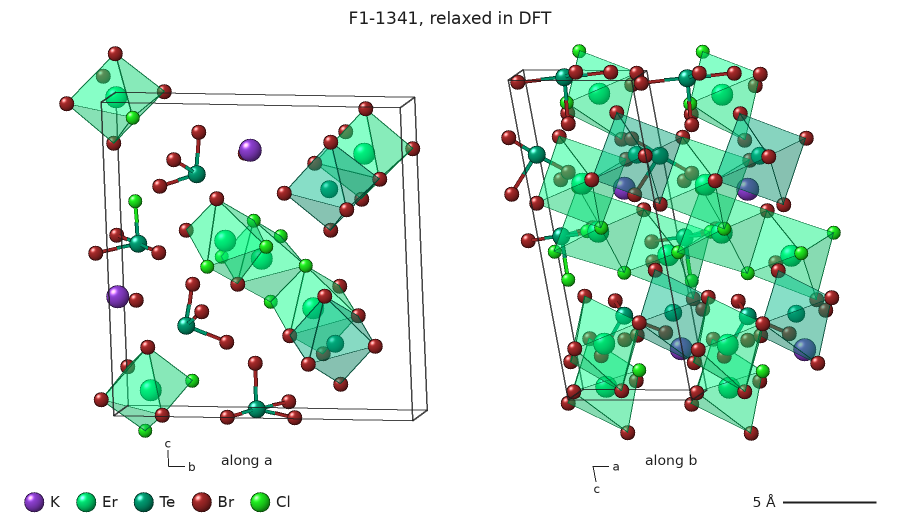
F1-1341, relaxed in DFT, seen along a (left) and along b (right), with its conventional cell outlined. Polyhedra are drawn round Er and Te where four to nine neighbours enclose it, and the bonds of K are left out.

Volume 34.06 Å³/atom. Energy +8.1 meV/atom above DFT's lowest, where the learned potential had +7.7 above its own lowest of these.
On the final k-mesh, 4×2×2, the largest force is 0.028 eV/Å.
The gap is 2.29 eV, and the smallest direct one 2.35 eV.
The valence top lies at k = (0.250, 0.500, 0.500) in the calculated cell's axes, and is 92% Br p and 5% Te s. Its inverse masses along x, y and z are 0.79, 0.02 and 0.03 per electron mass.
The conduction bottom lies at k = (0.500, 0.500, 0.500) in the calculated cell's axes, and is 45% Te p, 42% Br p, 4% Br s, 3% Te s and 3% Br d. Its inverse masses along x, y and z are 0.57, 0.04 and 0.41 per electron mass.
The relaxation and the bands in r²SCAN+rVV10 took 123.85 CPU core-hours.
The density of states per eV and atom, smeared by 0.1 eV, against the energy in eV from the valence top. An orbital's share counts only what lies in the atoms' spheres. Energies with no states are left out. Columns: total, Cl p, Br p, Br d, Te p, Er d.
-5.0: 0.02 0.00 0.00 0.00 0.00 0.00
-4.8: 0.44 0.01 0.13 0.00 0.09 0.00
-4.6: 1.01 0.01 0.32 0.01 0.20 0.00
-4.4: 0.67 0.01 0.21 0.00 0.14 0.00
-4.2: 0.45 0.01 0.13 0.00 0.09 0.00
-4.0: 0.47 0.01 0.13 0.00 0.09 0.00
-3.8: 0.22 0.04 0.03 0.00 0.02 0.00
-3.6: 0.27 0.06 0.03 0.00 0.00 0.01
-3.4: 0.37 0.06 0.09 0.00 0.00 0.01
-3.2: 0.58 0.13 0.09 0.00 0.00 0.05
-3.0: 0.45 0.11 0.07 0.00 0.00 0.03
-2.8: 0.78 0.12 0.22 0.00 0.00 0.06
-2.6: 0.96 0.08 0.37 0.00 0.00 0.06
-2.4: 1.20 0.10 0.48 0.00 0.00 0.06
-2.2: 1.41 0.15 0.54 0.00 0.01 0.06
-2.0: 1.36 0.13 0.55 0.00 0.01 0.04
-1.8: 1.30 0.10 0.58 0.00 0.01 0.03
-1.6: 1.44 0.08 0.70 0.00 0.01 0.02
-1.4: 1.55 0.07 0.80 0.00 0.01 0.02
-1.2: 1.54 0.07 0.83 0.00 0.01 0.01
-1.0: 1.60 0.06 0.88 0.00 0.00 0.01
-0.8: 1.47 0.06 0.83 0.00 0.00 0.01
-0.6: 1.31 0.04 0.77 0.00 0.00 0.01
-0.4: 1.08 0.02 0.64 0.00 0.01 0.01
-0.2: 0.56 0.01 0.34 0.00 0.00 0.00
0.0: 0.24 0.00 0.15 0.00 0.00 0.00
0.2: 0.02 0.00 0.01 0.00 0.00 0.00
2.2: 0.08 0.00 0.02 0.00 0.02 0.00
2.4: 0.42 0.00 0.12 0.01 0.12 0.00
2.6: 0.45 0.00 0.13 0.01 0.13 0.01
2.8: 0.40 0.00 0.11 0.01 0.12 0.01
3.0: 0.70 0.00 0.20 0.01 0.20 0.01
3.2: 0.42 0.00 0.13 0.01 0.12 0.01
3.4: 0.23 0.01 0.06 0.00 0.07 0.00
3.6: 0.09 0.00 0.02 0.00 0.03 0.00
3.8: 0.23 0.00 0.07 0.01 0.07 0.00
4.0: 0.14 0.00 0.03 0.00 0.02 0.04
4.2: 0.31 0.01 0.02 0.01 0.00 0.19
4.4: 0.35 0.01 0.02 0.01 0.00 0.21
4.6: 0.42 0.01 0.03 0.01 0.00 0.26
4.8: 0.53 0.01 0.03 0.01 0.00 0.34
5.0: 0.29 0.00 0.02 0.01 0.00 0.19
5.2: 0.33 0.01 0.01 0.01 0.00 0.22
5.4: 0.42 0.01 0.01 0.01 0.00 0.30
5.6: 0.34 0.01 0.01 0.01 0.00 0.24
5.8: 0.08 0.00 0.00 0.00 0.00 0.05
6.0: 0.07 0.00 0.00 0.00 0.00 0.01
6.2: 0.21 0.00 0.01 0.01 0.00 0.06
6.4: 0.27 0.00 0.02 0.01 0.00 0.11
6.6: 0.35 0.00 0.02 0.01 0.00 0.14
6.8: 0.61 0.01 0.04 0.02 0.00 0.26
7.0: 0.68 0.01 0.03 0.02 0.00 0.28
7.2: 0.45 0.01 0.02 0.02 0.00 0.15
7.4: 0.47 0.01 0.02 0.02 0.00 0.06
7.6: 0.66 0.01 0.03 0.04 0.00 0.05
7.8: 0.80 0.01 0.04 0.05 0.00 0.05
8.0: 0.90 0.01 0.05 0.06 0.00 0.05

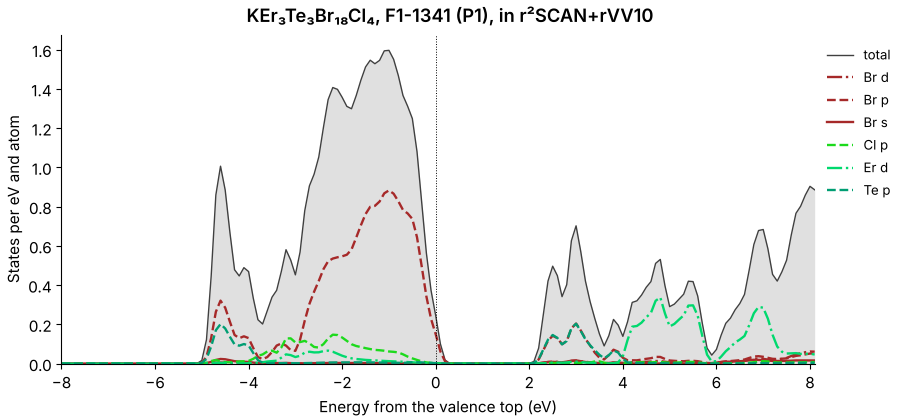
Density of states of F1-1341, smeared by 0.1 eV. The gap on the k-mesh is 2.29 eV. The valence top has most weight on Br p, and the conduction bottom on Te p. No bands along a path were calculated for this cell of 58 atoms.

F1-2238, an ordering of polymorph F1, has 58 atoms in the cell that was calculated.
Relaxed:
P1; a 6.882, b 16.887, c 17.593, α 88.5, β 79.4, γ 79.7
K 0.930 0.481 0.870
K 0.610 0.009 0.348
Er 0.317 0.837 0.831
Er 0.435 0.661 0.332
Er 0.953 0.399 0.571
Er 0.591 0.111 0.061
Er 0.168 0.009 0.987
Er 0.452 0.490 0.494
Te 0.899 0.748 0.739
Te 0.937 0.745 0.237
Te 0.472 0.290 0.757
Te 0.011 0.209 0.263
Te 0.052 0.047 0.503
Te 0.396 0.437 0.019
Br 0.824 0.955 0.049
Br 0.497 0.075 0.920
Br 0.282 0.029 0.126
Br 0.578 0.489 0.634
Br 0.343 0.341 0.501
Br 0.014 0.888 0.234
Br 0.772 0.226 0.812
Br 0.255 0.271 0.318
Br 0.123 0.609 0.736
Br 0.702 0.123 0.201
Br 0.814 0.589 0.261
Br 0.078 0.389 0.709
Br 0.354 0.507 0.347
Br 0.758 0.213 0.386
Br 0.221 0.280 0.880
Br 0.848 0.748 0.104
Br 0.815 0.737 0.607
Br 0.015 0.041 0.648
Br 0.766 0.958 0.510
Br 0.029 0.525 0.035
Br 0.374 0.446 0.163
Br 0.470 0.447 0.840
Br 0.222 0.819 0.683
Br 0.321 0.678 0.184
Br 0.296 0.916 0.477
Br 0.524 0.569 0.996
Br 0.769 0.355 0.003
Br 0.348 0.129 0.495
Br 0.800 0.263 0.596
Br 0.309 0.247 0.086
Br 0.049 0.730 0.391
Br 0.571 0.683 0.812
Br 0.827 0.339 0.219
Br 0.394 0.163 0.705
Br 0.384 0.852 0.979
Br 0.521 0.649 0.478
Cl 0.076 0.540 0.549
Cl 0.822 0.425 0.438
Cl 0.930 0.148 0.989
Cl 0.629 0.893 0.763
Cl 0.114 0.982 0.846
Cl 0.142 0.055 0.332
Cl 0.010 0.771 0.883
Cl 0.556 0.801 0.308
K has 6 or 8 Br/Cl at 3.17–3.63 Å (uncounted ones from 3.71); Er has 6 Br/Cl at 2.57–2.85 Å; Te has 3 to 6 Br/Cl at 2.49–2.95 Å (uncounted ones from 2.84).
By those neighbours, the K polyhedra share corners with one another and form isolated groups and chains; the Er polyhedra share edges with one another and form chains; no two Te share an anion. All the bonds between cations and anions together form isolated groups and sheets.
Volume 34.09 Å³/atom. Energy +13.9 meV/atom above DFT's lowest, where the learned potential had +12.8 above its own lowest of these.
On the final k-mesh, 4×2×2, the largest force is 0.033 eV/Å.
The gap is 2.24 eV, and the smallest direct one 2.29 eV.
The valence top lies at k = (0.250, 0.000, 0.500) in the calculated cell's axes, and is 93% Br p and 4% Te s. Its inverse masses along x, y and z are 0.68, 0.06 and 0.16 per electron mass.
The conduction bottom lies at k = (0.500, 0.500, 0.500) in the calculated cell's axes, and is 45% Te p, 42% Br p, 3% Br s, 3% Te s and 3% Br d. Its inverse masses along x, y and z are 0.54, 0.01 and 0.32 per electron mass.
The relaxation and the bands in r²SCAN+rVV10 took 87.8 CPU core-hours.

F1-771, an ordering of polymorph F1, has 58 atoms in the cell that was calculated.
Its relaxation, from the learned potential's structure, with the volume in Å³/atom, the pressure in GPa, the largest force in eV/Å and the energy in meV/atom above the last step's:
34.056 +0.03 0.029 +0.04
34.740 -0.17 0.030 +0.39
34.090 +0.01 0.008 0.00
Relaxed:
P1; a 6.869, b 17.048, c 17.539, α 87.2, β 79.0, γ 78.8
K 0.596 0.487 0.142
K 0.338 0.015 0.636
Er 0.814 0.838 0.172
Er 0.934 0.653 0.665
Er 0.663 0.394 0.436
Er 0.302 0.101 0.933
Er 0.804 0.004 0.016
Er 0.084 0.485 0.508
Te 0.318 0.747 0.266
Te 0.345 0.744 0.760
Te 0.234 0.289 0.243
Te 0.783 0.210 0.741
Te 0.879 0.056 0.484
Te 0.177 0.447 0.989
Br 0.199 0.948 0.955
Br 0.414 0.074 0.079
Br 0.685 0.014 0.873
Br 0.909 0.153 0.007
Br 0.120 0.884 0.764
Br 0.990 0.229 0.188
Br 0.483 0.274 0.685
Br 0.226 0.609 0.274
Br 0.178 0.112 0.794
Br 0.610 0.588 0.736
Br 0.542 0.383 0.298
Br 0.035 0.218 0.617
Br 0.487 0.286 0.117
Br 0.431 0.749 0.893
Br 0.408 0.742 0.399
Br 0.906 0.050 0.338
Br 0.249 0.968 0.470
Br 0.463 0.534 0.975
Br 0.211 0.449 0.843
Br 0.086 0.451 0.169
Br 0.797 0.051 0.663
Br 0.929 0.820 0.320
Br 0.022 0.672 0.813
Br 0.753 0.926 0.510
Br 0.927 0.577 0.010
Br 0.883 0.364 0.004
Br 0.505 0.140 0.499
Br 0.950 0.259 0.409
Br 0.453 0.236 0.906
Br 0.201 0.765 0.112
Br 0.251 0.726 0.606
Br 0.678 0.806 0.686
Br 0.709 0.684 0.193
Br 0.855 0.335 0.790
Br 0.432 0.161 0.287
Br 0.866 0.642 0.517
Cl 0.417 0.535 0.453
Cl 0.957 0.472 0.379
Cl 0.771 0.422 0.568
Cl 0.332 0.348 0.508
Cl 0.450 0.893 0.240
Cl 0.885 0.982 0.156
Cl 0.138 0.509 0.649
Cl 0.733 0.857 0.034
K has 8 or 9 Br at 3.18–3.78 Å; Er has 6 Br/Cl at 2.57–2.85 Å; Te has 3 to 6 Br/Cl at 2.49–2.95 Å.
By those neighbours, the K polyhedra share corners with one another and form chains; the Er polyhedra share edges with one another and form chains; no two Te share an anion. All the bonds between cations and anions together form sheets.

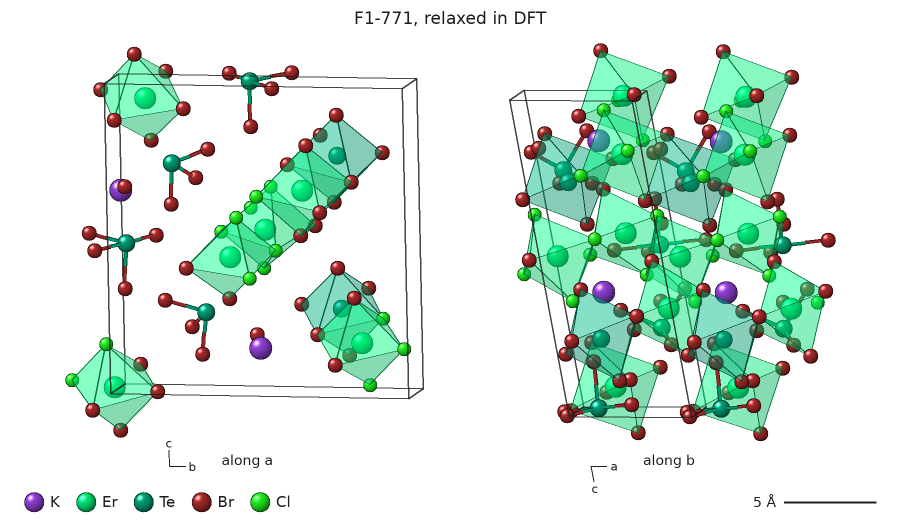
F1-771, relaxed in DFT, seen along a (left) and along b (right), with its conventional cell outlined. Polyhedra are drawn round Er and Te where four to nine neighbours enclose it, and the bonds of K are left out.

Volume 34.09 Å³/atom. Energy +4.6 meV/atom above DFT's lowest, where the learned potential had +4.3 above its own lowest of these.
On the final k-mesh, 4×2×2, the largest force is 0.029 eV/Å.
The gap is 2.28 eV, and the smallest direct one 2.34 eV.
The valence top lies at k = (0.250, 0.500, 0.500) in the calculated cell's axes, and is 93% Br p and 4% Te s. Its inverse masses along x, y and z are 0.78, 0.01 and 0.08 per electron mass.
The conduction bottom lies at k = (0.500, 0.500, 0.500) in the calculated cell's axes, and is 44% Te p, 43% Br p, 4% Br s, 3% Te s and 3% Br d. Its inverse masses along x, y and z are 0.62, 0.03 and 0.51 per electron mass.
The relaxation and the bands in r²SCAN+rVV10 took 116.93 CPU core-hours.
The density of states per eV and atom, smeared by 0.1 eV, against the energy in eV from the valence top. An orbital's share counts only what lies in the atoms' spheres. Energies with no states are left out. Columns: total, Cl p, Br p, Br d, Te p, Er s, Er d.
-5.0: 0.03 0.00 0.01 0.00 0.01 0.00 0.00
-4.8: 0.45 0.01 0.14 0.00 0.09 0.00 0.00
-4.6: 0.98 0.01 0.32 0.01 0.20 0.00 0.00
-4.4: 0.62 0.00 0.20 0.00 0.12 0.00 0.00
-4.2: 0.38 0.00 0.12 0.00 0.08 0.00 0.00
-4.0: 0.56 0.01 0.16 0.00 0.11 0.00 0.00
-3.8: 0.30 0.05 0.05 0.00 0.03 0.02 0.01
-3.6: 0.47 0.10 0.06 0.00 0.00 0.05 0.02
-3.4: 0.24 0.06 0.03 0.00 0.00 0.02 0.01
-3.2: 0.60 0.15 0.07 0.00 0.00 0.01 0.06
-3.0: 0.66 0.15 0.11 0.00 0.00 0.01 0.05
-2.8: 0.78 0.13 0.20 0.00 0.00 0.00 0.05
-2.6: 0.94 0.10 0.33 0.00 0.00 0.00 0.06
-2.4: 1.12 0.11 0.42 0.00 0.00 0.00 0.05
-2.2: 1.26 0.12 0.49 0.00 0.01 0.00 0.05
-2.0: 1.40 0.12 0.59 0.00 0.01 0.00 0.04
-1.8: 1.39 0.12 0.61 0.00 0.01 0.00 0.03
-1.6: 1.48 0.09 0.72 0.00 0.01 0.00 0.02
-1.4: 1.43 0.06 0.75 0.00 0.01 0.00 0.02
-1.2: 1.45 0.05 0.80 0.00 0.00 0.00 0.01
-1.0: 1.53 0.04 0.88 0.00 0.00 0.00 0.01
-0.8: 1.38 0.02 0.82 0.00 0.00 0.00 0.01
-0.6: 1.30 0.02 0.78 0.00 0.01 0.00 0.01
-0.4: 1.13 0.01 0.69 0.00 0.01 0.00 0.01
-0.2: 0.63 0.00 0.39 0.00 0.00 0.00 0.00
0.0: 0.25 0.00 0.16 0.00 0.00 0.00 0.00
0.2: 0.02 0.00 0.01 0.00 0.00 0.00 0.00
2.2: 0.09 0.00 0.03 0.00 0.03 0.00 0.00
2.4: 0.39 0.00 0.11 0.01 0.11 0.00 0.00
2.6: 0.42 0.00 0.12 0.01 0.12 0.00 0.01
2.8: 0.51 0.00 0.15 0.01 0.15 0.00 0.01
3.0: 0.71 0.01 0.20 0.01 0.21 0.00 0.01
3.2: 0.43 0.00 0.13 0.01 0.13 0.00 0.01
3.4: 0.18 0.00 0.06 0.00 0.05 0.00 0.00
3.6: 0.05 0.00 0.02 0.00 0.01 0.00 0.00
3.8: 0.23 0.00 0.07 0.01 0.07 0.00 0.00
4.0: 0.13 0.00 0.03 0.00 0.02 0.00 0.03
4.2: 0.34 0.01 0.02 0.01 0.00 0.00 0.21
4.4: 0.36 0.01 0.02 0.01 0.00 0.00 0.22
4.6: 0.38 0.01 0.02 0.01 0.00 0.00 0.23
4.8: 0.53 0.01 0.03 0.01 0.00 0.00 0.34
5.0: 0.38 0.01 0.02 0.01 0.00 0.00 0.25
5.2: 0.34 0.01 0.01 0.01 0.00 0.00 0.23
5.4: 0.42 0.01 0.02 0.01 0.00 0.00 0.30
5.6: 0.28 0.00 0.01 0.00 0.00 0.00 0.20
5.8: 0.04 0.00 0.00 0.00 0.00 0.00 0.02
6.0: 0.06 0.00 0.00 0.00 0.00 0.00 0.01
6.2: 0.19 0.00 0.01 0.01 0.00 0.00 0.05
6.4: 0.29 0.00 0.02 0.01 0.00 0.01 0.11
6.6: 0.34 0.00 0.02 0.01 0.00 0.01 0.14
6.8: 0.62 0.01 0.03 0.02 0.00 0.01 0.26
7.0: 0.73 0.01 0.03 0.03 0.00 0.01 0.31
7.2: 0.43 0.01 0.02 0.01 0.00 0.01 0.14
7.4: 0.45 0.01 0.02 0.02 0.00 0.02 0.05
7.6: 0.68 0.01 0.03 0.04 0.00 0.02 0.06
7.8: 0.82 0.01 0.04 0.05 0.00 0.02 0.05
8.0: 0.92 0.01 0.05 0.06 0.00 0.03 0.05

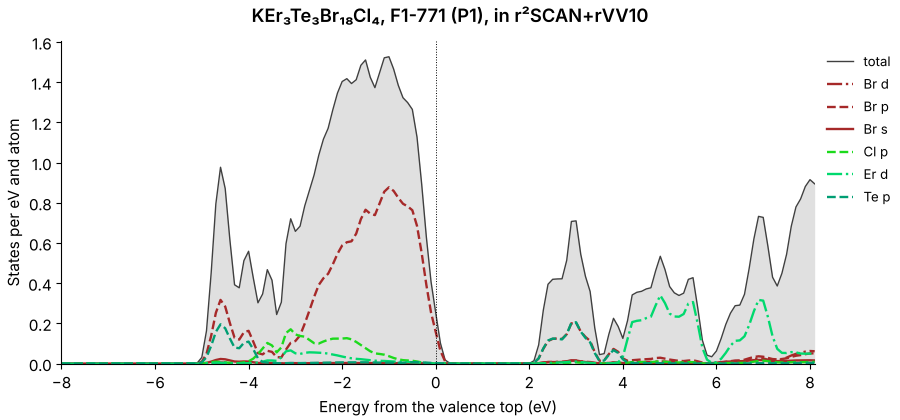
Density of states of F1-771, smeared by 0.1 eV. The gap on the k-mesh is 2.28 eV. The valence top has most weight on Br p, and the conduction bottom on Te p. No bands along a path were calculated for this cell of 58 atoms.

F1-SQS, a special quasirandom structure of polymorph F1, has 58 atoms in the cell that was calculated.
Relaxed:
P1; a 6.883, b 16.868, c 17.603, α 88.9, β 80.7, γ 79.0
K 0.946 0.482 0.867
K 0.610 0.006 0.355
Er 0.323 0.835 0.830
Er 0.402 0.660 0.330
Er 0.956 0.396 0.568
Er 0.598 0.116 0.061
Er 0.173 0.012 0.988
Er 0.441 0.490 0.491
Te 0.896 0.748 0.736
Te 0.900 0.749 0.235
Te 0.483 0.290 0.758
Te 0.010 0.195 0.264
Te 0.059 0.048 0.508
Te 0.423 0.442 0.016
Br 0.836 0.957 0.047
Br 0.498 0.077 0.921
Br 0.292 0.033 0.128
Br 0.580 0.486 0.629
Br 0.828 0.423 0.425
Br 0.343 0.339 0.496
Br 0.993 0.889 0.232
Br 0.787 0.225 0.813
Br 0.115 0.607 0.733
Br 0.699 0.116 0.207
Br 0.632 0.904 0.756
Br 0.780 0.593 0.257
Br 0.087 0.386 0.707
Br 0.095 0.989 0.841
Br 0.328 0.507 0.346
Br 0.755 0.213 0.384
Br 0.236 0.284 0.880
Br 0.803 0.753 0.102
Br 0.802 0.735 0.605
Br 0.038 0.042 0.652
Br 0.787 0.954 0.515
Br 0.057 0.532 0.031
Br 0.402 0.444 0.160
Br 0.489 0.448 0.836
Br 0.215 0.815 0.682
Br 0.283 0.675 0.182
Br 0.548 0.573 0.994
Br 0.797 0.360 0.002
Br 0.355 0.129 0.497
Br 0.807 0.259 0.593
Br 0.003 0.767 0.889
Br 0.020 0.732 0.389
Br 0.510 0.813 0.307
Br 0.408 0.162 0.708
Br 0.397 0.855 0.976
Br 0.500 0.650 0.475
Cl 0.070 0.537 0.548
Cl 0.938 0.153 0.998
Cl 0.243 0.254 0.315
Cl 0.137 0.047 0.337
Cl 0.299 0.928 0.485
Cl 0.360 0.247 0.077
Cl 0.571 0.695 0.809
Cl 0.866 0.316 0.211
K has 7 or 8 Br/Cl at 3.20–3.62 Å; Er has 6 Br/Cl at 2.49–2.86 Å; Te has 3 to 6 Br/Cl at 2.34–2.95 Å (uncounted ones from 2.83).
By those neighbours, the K polyhedra share corners with one another and form isolated groups and chains; the Er polyhedra share edges with one another and form chains; no two Te share an anion. All the bonds between cations and anions together form isolated groups and sheets.
Volume 34.13 Å³/atom. Energy +22.5 meV/atom above DFT's lowest, where the learned potential had +21.3 above its own lowest of these.
On the final k-mesh, 4×2×2, the largest force is 0.023 eV/Å.
The gap is 2.30 eV, and the smallest direct one 2.35 eV.
The valence top lies at k = (0.250, 0.000, 0.500) in the calculated cell's axes, and is 92% Br p and 4% Te s. Its inverse masses along x, y and z are 0.74, 0.07 and 0.12 per electron mass.
The conduction bottom lies at k = (0.500, 0.500, 0.500) in the calculated cell's axes, and is 45% Te p, 36% Br p, 6% Cl p, 3% Br s and 3% Te s. Its inverse masses along x, y and z are 0.50, 0.01 and 0.35 per electron mass.
The relaxation and the bands in r²SCAN+rVV10 took 122.27 CPU core-hours.
